# Compression and biaxial strain: LiPa2Cr6CuO24, polymorph S134

The nominal charges in LiPa2Cr6CuO24 are Li +1, Pa +5, Cr +6, Cu +1 and O -2.

## Compression and biaxial strain of LiPa2Cr6CuO24, polymorph S134

The elastic constants hold for small strains. These calculations go further, to see how the crystal stiffens under pressure, which of its bonds give way, and what it would cost to hold it to a substrate. They also follow its gap.

### The set-up

The settings and the unstrained structure are those of the elastic constants: VASP with plane waves up to 600 eV and r²SCAN+rVV10, in a cell of 34 atoms with a 4×3×2 k-mesh. There is no spin polarisation or spin–orbit coupling. Normal stresses first have the finite basis's offset taken off, which the strained cells put at 0.762 GPa, with tension positive, times the unstrained volume over the cell's own. The unstrained cell keeps a stress of 0.042 0.031 0.019 -0.006 0.019 0.008 GPa, with tension positive and in the order xx, yy, zz, yz, xz, xy. All pressures, stresses and energies here are counted from the unstrained cell's. A gap is the least over the k-mesh and the two k-points at which an earlier k-mesh had its band edges, so an edge that moved elsewhere, or to another k-point that was equivalent before the strain, would be missed. The k-points are in the calculated cell's reciprocal vectors. A relaxation starts from a guess in the open learned potential PET-OMat, as far as that stays near the start, and DFT takes it to forces under 10 meV/Å, or 20 after eight points. One that doesn't get there may end by repeating its best geometry. For each point the listings have VASP's last cycle, its energy in eV and its stress, and then the largest force. The stress is in kbar, in the order xx, yy, zz, xy, yz, zx, and is positive in compression, so a tenth of the mean of the first three is a pressure in GPa. The unstrained cell's last point was:

```
DAV:  14    -0.479707050550E+03   -0.11558E-07   -0.10715E-07  2600   0.446E-03
   1 F= -.47970705E+03 E0= -.47970705E+03  d E =-.491445E-57
  in kB      -8.03836    -7.92996    -7.81339    -0.07522     0.05794    -0.19163
```

The levels, in eV, are:

```
on the mesh  k = 0.5000 0.3333 0.0000  highest filled 3.0828  lowest empty 3.8874
on the mesh  k = 0.0000 0.0000 0.5000  highest filled 2.9792  lowest empty 3.7915
at an edge   k = 0.5000 0.3333 0.0000  highest filled 3.0830  lowest empty 3.8874
at an edge   k = 0.0000 0.0000 0.3333  highest filled 2.9812  lowest empty 3.7968
```

The gap is 3.7915 − 3.0830 = 0.7085 eV.

### Under pressure

At each pressure the cell and the atoms relax to the least enthalpy, E + PV. The cell keeps its atoms and whatever symmetry it has, so a transition that needs a larger or less symmetric one would not show. Space groups are those found within 0.01 Å.

At a target of 1.50 GPa the points were:

```
point 1
DAV:  15    -0.479350475207E+03   -0.81850E-06   -0.32037E-06  4256   0.213E-02
   1 F= -.47935048E+03 E0= -.47935048E+03  d E =-.364581E-16
  in kB       8.26160     5.49424     7.89451     1.40130    -1.57731     2.67950
  largest force 455.6 meV/Å
point 2
DAV:  17    -0.479514783593E+03    0.56296E-06   -0.30070E-06  4440   0.231E-02
   1 F= -.47951478E+03 E0= -.47951478E+03  d E =-.578038E-13
  in kB       3.41896     4.80149     5.86980     0.04295     1.01146    -1.82023
  largest force 248.1 meV/Å
point 3
DAV:  16    -0.479565787453E+03    0.13137E-05   -0.28834E-06  4280   0.276E-02
   1 F= -.47956579E+03 E0= -.47956579E+03  d E =-.279443E-17
  in kB      -0.95965     3.25988     3.34447    -0.74165     0.99629    -1.41368
  largest force 378.3 meV/Å
point 4
DAV:  16    -0.479634186041E+03    0.11802E-05   -0.64633E-06  4688   0.286E-02
   1 F= -.47963419E+03 E0= -.47963419E+03  d E =-.387868E-66
  in kB       0.52550     4.00252     1.62350    -2.11753    -0.68192     0.42697
  largest force 299.9 meV/Å
point 5
DAV:  14    -0.479644293424E+03    0.10953E-05   -0.35683E-06  4304   0.234E-02
   1 F= -.47964429E+03 E0= -.47964429E+03  d E =-.249363E-14
  in kB       2.95699     4.83645     5.03495    -0.11464     0.58897     0.17836
  largest force 183.9 meV/Å
point 6
DAV:  14    -0.479635035390E+03    0.14231E-05   -0.12285E-05  5752   0.319E-02
   1 F= -.47963504E+03 E0= -.47963504E+03  d E =-.112974E-11
  in kB       6.68915     7.16142     6.37358    -0.07381    -0.50630    -0.83362
  largest force 177.0 meV/Å
point 7
DAV:  13    -0.479643632513E+03    0.26594E-06   -0.54919E-06  4824   0.296E-02
   1 F= -.47964363E+03 E0= -.47964363E+03  d E =-.341521E-59
  in kB       5.76469     6.29577     6.65510    -0.74410     0.03460    -0.34908
  largest force 151.0 meV/Å
point 8
DAV:  13    -0.479641010541E+03   -0.11511E-05   -0.14883E-05  6120   0.440E-02
   1 F= -.47964101E+03 E0= -.47964101E+03  d E =-.238927E-12
  in kB       8.80013     8.99542     7.11303    -0.35227     0.40545     0.52754
  largest force 317.9 meV/Å
point 9
DAV:  13    -0.479650416752E+03    0.16557E-05   -0.34330E-06  4352   0.302E-02
   1 F= -.47965042E+03 E0= -.47965042E+03  d E =-.324345E-59
  in kB       6.66546     6.79713     7.15393     0.06153    -0.03038    -0.07273
  largest force 66.9 meV/Å
point 10
DAV:  11    -0.479650741355E+03    0.83119E-06   -0.74577E-06  5304   0.337E-02
   1 F= -.47965074E+03 E0= -.47965074E+03  d E =-.429233E-58
  in kB       6.24571     6.54253     5.83318    -0.30273     0.10527    -0.22608
  largest force 97.7 meV/Å
point 11
DAV:  11    -0.479650824566E+03   -0.61058E-06   -0.97630E-06  5736   0.292E-02
   1 F= -.47965082E+03 E0= -.47965082E+03  d E =-.411427E-56
  in kB       6.36152     6.66906     6.33905    -0.27142    -0.10978    -0.17862
  largest force 26.1 meV/Å
point 12
DAV:   9    -0.479648959687E+03    0.66309E-07   -0.12959E-05  6160   0.415E-02
   1 F= -.47964896E+03 E0= -.47964896E+03  d E =-.112755E-56
  in kB       7.88400     7.65049     8.06403     0.07388     0.08010    -0.17288
  largest force 26.2 meV/Å
point 13
DAV:   9    -0.479651057553E+03    0.86859E-06   -0.94618E-06  5816   0.371E-02
   1 F= -.47965106E+03 E0= -.47965106E+03  d E =-.728509E-56
  in kB       6.24864     6.33882     6.37699    -0.06303     0.13897    -0.16234
  largest force 8.5 meV/Å
```

The last point's cell, positions and forces are:

```
  volume of cell :      436.44
      direct lattice vectors                 reciprocal lattice vectors
    -5.737491990  0.002434693  0.009829121    -0.174330650 -0.022373057 -0.016912621
    -1.100364083  8.559965390  0.018600802     0.000121494  0.116747253  0.042000420
     0.451640649  3.194713484 -8.881551463    -0.000192675  0.000219746 -0.112523696

 POSITION                                       TOTAL-FORCE (eV/Angst)
 -----------------------------------------------------------------------------------
     -4.26736      3.75936     -8.65152        -0.001338     -0.002079     -0.002535
     -6.52817      7.20198     -0.13100        -0.000262      0.001054      0.000152
     -4.33060      3.38981     -6.66169        -0.002101     -0.001269     -0.000231
     -2.49177      8.41019     -2.22332         0.003063      0.001026     -0.002057
     -0.33931      4.60981     -8.82822         0.000692     -0.002388      0.000032
     -5.25464      8.93958     -1.75033         0.001049      0.006278     -0.002623
     -1.54029      2.89349     -7.23558         0.000381     -0.003223     -0.000051
     -5.62384      9.60036     -4.26670        -0.002723     -0.001734      0.004344
     -1.19343      2.26394     -4.68109         0.002962      0.002001     -0.002172
     -5.04734      8.07111     -8.15846         0.002213      0.002019     -0.002556
     -4.25497      6.03534     -6.41046        -0.000333      0.002035      0.001388
     -2.58905      5.77369     -2.55389        -0.000950     -0.000933     -0.000282
     -1.77425      3.77765     -0.78427        -0.001739     -0.000570      0.000591
     -1.17917      9.30228     -6.59228        -0.002333      0.000979      0.000158
     -3.94336      6.73454     -0.38097         0.004946      0.000232     -0.000656
     -2.72923      4.45742     -4.84961         0.003800      0.002182     -0.000988
     -1.33952      7.30066     -4.37921         0.000051     -0.001697     -0.002144
     -1.17845      6.44309     -6.97814         0.000240      0.000182      0.000548
     -2.98281      2.57869     -2.73375        -0.002928     -0.002464     -0.004823
     -5.64645      2.52018     -2.33475         0.001230      0.001531     -0.000411
     -3.84733      9.27252     -6.21280         0.005510      0.004847      0.002536
     -5.43753      4.53649     -4.53224        -0.001111      0.001357      0.006482
     -5.65448      5.39077     -1.97054        -0.000161      0.001089      0.000604
     -2.90101      5.16251     -8.57120        -0.002258      0.000804      0.001027
     -4.07089      7.40024     -4.12041        -0.001540     -0.002895      0.001343
     -4.18066      4.57682     -5.61226         0.001801      0.002594     -0.002295
     -2.63231      7.25241     -3.33816        -0.001736     -0.001671     -0.000079
     -1.43588      5.79022     -8.50715         0.002815      0.002692     -0.001698
     -4.32256      1.58952     -2.77945         0.004754     -0.004416      0.002859
     -2.50389     10.25294     -6.16111        -0.006510     -0.004375     -0.002865
     -5.41024      6.06131     -0.44179        -0.005618     -0.006409     -0.000155
     -2.63640      8.13954     -0.28249        -0.000061      0.003483      0.004197
     -1.33229      4.01540     -3.00125        -0.006432     -0.002561      0.000678
     -5.49143      7.83343     -5.94668         0.004627      0.002299      0.001680
 -----------------------------------------------------------------------------------
    total drift:                               -0.007137     -0.010458      0.007301
```

The levels, in eV, are:

```
on the mesh  k = 0.5000 0.3333 0.0000  highest filled 3.3824  lowest empty 4.1616
on the mesh  k = 0.0000 0.0000 0.5000  highest filled 3.2685  lowest empty 4.0735
at an edge   k = 0.5000 0.3333 0.0000  highest filled 3.3820  lowest empty 4.1612
at an edge   k = 0.0000 0.0000 0.3333  highest filled 3.2683  lowest empty 4.0808
```

The gap is 4.0735 − 3.3824 = 0.6911 eV.

At a target of 4.00 GPa the points were:

```
point 1
DAV:  15    -0.479057568342E+03   -0.61282E-06   -0.25787E-06  4256   0.236E-02
   1 F= -.47905757E+03 E0= -.47905757E+03  d E =-.391612E-53
  in kB      16.77538    14.74715    21.16307    -3.45399    -0.75642     2.78315
  largest force 635.7 meV/Å
point 2
DAV:  16    -0.479180197990E+03   -0.14192E-05   -0.38069E-06  4424   0.257E-02
   1 F= -.47918020E+03 E0= -.47918020E+03  d E =-.306179E-14
  in kB      28.15047    27.97925    30.50619     0.28076     1.07476    -1.22003
  largest force 393.0 meV/Å
point 3
DAV:  17    -0.479174795953E+03   -0.10584E-05   -0.32419E-06  4256   0.245E-02
   1 F= -.47917480E+03 E0= -.47917480E+03  d E =-.363909E-16
  in kB      25.94525    29.18928    27.49456    -0.01549     2.47377    -1.65208
  largest force 275.2 meV/Å
point 4
DAV:  15    -0.479215017798E+03   -0.49842E-06   -0.98545E-06  5480   0.263E-02
   1 F= -.47921502E+03 E0= -.47921502E+03  d E =-.333641E-12
  in kB      33.16083    33.47578    32.79662    -0.10721    -0.49478    -0.43770
  largest force 138.1 meV/Å
point 5
DAV:  13    -0.479250419613E+03    0.75335E-07   -0.13077E-05  5768   0.365E-02
   1 F= -.47925042E+03 E0= -.47925042E+03  d E =-.191789E-60
  in kB      28.19352    30.01682    30.21510    -0.46840     0.52899    -0.44406
  largest force 134.5 meV/Å
point 6
DAV:  12    -0.479269662226E+03   -0.21701E-06   -0.86982E-06  4976   0.350E-02
   1 F= -.47926966E+03 E0= -.47926966E+03  d E =-.257468E-61
  in kB      30.21962    31.03869    30.87800    -0.26830     0.43135    -0.32130
  largest force 98.6 meV/Å
point 7
DAV:  14    -0.479297605188E+03    0.43730E-06   -0.14840E-05  6528   0.339E-02
   1 F= -.47929761E+03 E0= -.47929761E+03  d E =-.377687E-15
  in kB      29.76413    31.27962    30.68994     0.08216     0.10250    -0.09532
  largest force 159.1 meV/Å
point 8
DAV:  13    -0.479318249602E+03    0.13086E-05   -0.12616E-05  6144   0.404E-02
   1 F= -.47931825E+03 E0= -.47931825E+03  d E =-.266300E-15
  in kB      30.94875    31.70065    31.61930    -0.24279    -0.12121    -0.13106
  largest force 37.8 meV/Å
point 9
DAV:  13    -0.479327163002E+03   -0.26034E-06   -0.69402E-06  5008   0.303E-02
   1 F= -.47932716E+03 E0= -.47932716E+03  d E =-.398808E-12
  in kB      30.26610    31.10579    31.31502     0.06757     0.16680    -0.07414
  largest force 94.3 meV/Å
point 10
DAV:  13    -0.479318898947E+03    0.15657E-05   -0.31982E-06  4496   0.273E-02
   1 F= -.47931890E+03 E0= -.47931890E+03  d E =-.182836E-11
  in kB      31.58870    31.47646    31.48855     0.29343     0.02333    -0.34257
  largest force 54.8 meV/Å
point 11
DAV:  11    -0.479317651646E+03   -0.29266E-06   -0.66789E-06  5144   0.277E-02
   1 F= -.47931765E+03 E0= -.47931765E+03  d E =-.221324E-59
  in kB      31.22876    31.42857    31.66434     0.13091     0.11621    -0.35243
  largest force 25.8 meV/Å
point 12
DAV:  11    -0.479327381093E+03   -0.15726E-06   -0.91449E-06  5440   0.396E-02
   1 F= -.47932738E+03 E0= -.47932738E+03  d E =-.130507E-10
  in kB      31.70558    31.73700    31.67978    -0.12167     0.08135    -0.14144
  largest force 46.6 meV/Å
point 13
DAV:  11    -0.479331428791E+03    0.92513E-06   -0.19320E-06  4008   0.241E-02
   1 F= -.47933143E+03 E0= -.47933143E+03  d E =-.253236E-59
  in kB      31.24318    31.32848    31.39703    -0.12902     0.03195    -0.15053
  largest force 27.0 meV/Å
point 14
DAV:   9    -0.479329981874E+03    0.86911E-07   -0.76212E-06  5128   0.359E-02
   1 F= -.47932998E+03 E0= -.47932998E+03  d E =-.327858E-59
  in kB      31.50635    31.60471    31.69014    -0.10606     0.09751    -0.19954
  largest force 11.7 meV/Å
```

The last point's cell, positions and forces are:

```
  volume of cell :      417.52
      direct lattice vectors                 reciprocal lattice vectors
    -5.713457409  0.021171656 -0.026702927    -0.175038388 -0.023668955 -0.015980963
    -1.125139780  8.316443775  0.006327308     0.000246809  0.120244738  0.042529030
     0.382035003  3.106464809 -8.785301034     0.000532207  0.000158544 -0.113747288

 POSITION                                       TOTAL-FORCE (eV/Angst)
 -----------------------------------------------------------------------------------
     -4.27970      3.59460     -8.61978         0.001955      0.002564     -0.009435
     -6.61994      6.95648     -0.15018        -0.003877      0.003461      0.001816
     -4.30242      3.21105     -6.64812         0.000873      0.001636      0.000554
     -2.58467      8.27476     -2.20975         0.000749     -0.001071      0.000909
     -0.30409      4.55117     -8.74883         0.001733      0.000330      0.000950
     -5.37962      8.60479     -1.83720         0.001642      0.009013     -0.007332
     -1.49330      2.91716     -7.08976        -0.002187      0.001282     -0.000626
     -5.63253      9.41976     -4.31801        -0.001742      0.002906      0.006530
     -1.26382      2.11968     -4.57197         0.001688     -0.000662     -0.000302
     -5.08293      7.77461     -8.14952        -0.002218     -0.004308      0.004700
     -4.23606      5.85149     -6.47113        -0.001370      0.002878      0.000273
     -2.68947      5.64095     -2.45374         0.000080     -0.005192      0.000971
     -1.80465      3.76459     -0.74710         0.001482      0.003065     -0.000717
     -1.25006      9.00663     -6.54542         0.002963     -0.004110     -0.002869
     -4.02111      6.66539     -0.33110         0.002577      0.001391      0.001362
     -2.78220      4.33532     -4.79219         0.002729      0.001682     -0.001185
     -1.34728      7.06247     -4.26010         0.008720     -0.002611     -0.005437
     -1.28898      6.22371     -6.85618         0.001351      0.001148      0.002614
     -2.98247      2.49700     -2.63427        -0.003961     -0.000274     -0.002850
     -5.64638      2.50882     -2.33404        -0.002264     -0.000411      0.002818
     -3.91840      9.03963     -6.26429        -0.007857     -0.001507      0.000053
     -5.50591      4.44210     -4.61660        -0.002088     -0.000221      0.004756
     -5.62056      5.30697     -2.04818        -0.002517     -0.002350     -0.004990
     -2.90609      4.93912     -8.56308         0.000142      0.000232      0.000111
     -4.09516      7.20462     -4.14010        -0.004314      0.001294     -0.002442
     -4.19644      4.42543     -5.62925        -0.000772     -0.004656      0.001965
     -2.69008      7.08399     -3.28872        -0.000261      0.005560      0.002432
     -1.48126      5.64505     -8.42381        -0.001733     -0.007909     -0.000375
     -4.34449      1.55847     -2.78369         0.005793     -0.006485      0.002823
     -2.55389      9.96949     -6.10458         0.001381      0.008217      0.002628
     -5.43299      5.89796     -0.47737         0.003064     -0.002426     -0.001457
     -2.64061      7.96885     -0.27811        -0.000281      0.001464      0.001252
     -1.37223      3.94637     -2.98543        -0.003278     -0.001534      0.000867
     -5.52057      7.59055     -5.91653         0.001797     -0.002396     -0.000366
 -----------------------------------------------------------------------------------
    total drift:                                0.014884     -0.010301     -0.010205
```

The levels, in eV, are:

```
on the mesh  k = 0.5000 0.3333 0.0000  highest filled 3.8359  lowest empty 4.5987
on the mesh  k = 0.0000 0.0000 0.5000  highest filled 3.7126  lowest empty 4.5239
at an edge   k = 0.5000 0.3333 0.0000  highest filled 3.8361  lowest empty 4.5986
at an edge   k = 0.0000 0.0000 0.3333  highest filled 3.7113  lowest empty 4.5328
```

The gap is 4.5239 − 3.8361 = 0.6878 eV.

At a target of 7.00 GPa the points were:

```
point 1
DAV:  23    -0.478477722252E+03    0.31556E-07   -0.28270E-06  4320   0.166E-02
   1 F= -.47847772E+03 E0= -.47847772E+03  d E =-.120475E-15
  in kB      46.68479    49.05478    52.26849    -4.34264     1.58770     4.63836
  largest force 548.7 meV/Å
point 2
DAV:  17    -0.478615249522E+03   -0.49267E-06   -0.23091E-06  4280   0.219E-02
   1 F= -.47861525E+03 E0= -.47861525E+03  d E =-.689137E-16
  in kB      59.12460    57.03713    61.22276     0.62590     2.55386     0.01473
  largest force 402.7 meV/Å
point 3
DAV:  15    -0.478547321314E+03   -0.13651E-05   -0.11670E-05  5960   0.341E-02
   1 F= -.47854732E+03 E0= -.47854732E+03  d E =-.795065E-13
  in kB      58.12743    57.92421    55.21638     0.38333     2.21627    -1.08551
  largest force 282.2 meV/Å
point 4
DAV:  16    -0.478632039183E+03    0.52216E-07   -0.24356E-06  4336   0.253E-02
   1 F= -.47863204E+03 E0= -.47863204E+03  d E =-.813851E-11
  in kB      63.21600    62.28250    63.13394    -0.69184    -0.67282     0.26062
  largest force 148.2 meV/Å
point 5
DAV:  14    -0.478618743767E+03   -0.16313E-05   -0.13345E-05  6136   0.299E-02
   1 F= -.47861874E+03 E0= -.47861874E+03  d E =-.180233E-58
  in kB      62.18379    60.88159    60.75002    -0.35214    -0.01984     0.57143
  largest force 82.6 meV/Å
point 6
DAV:  11    -0.478600215922E+03   -0.69915E-06   -0.14997E-05  6104   0.440E-02
   1 F= -.47860022E+03 E0= -.47860022E+03  d E =-.251599E-17
  in kB      60.08767    60.12694    60.56703     0.04721     0.32555    -0.49088
  largest force 51.2 meV/Å
point 7
DAV:  12    -0.478594650674E+03    0.37738E-06   -0.49665E-06  4672   0.312E-02
   1 F= -.47859465E+03 E0= -.47859465E+03  d E =-.417310E-17
  in kB      61.61553    61.34410    61.48041    -0.04019     0.12378    -0.17324
  largest force 59.8 meV/Å
point 8
DAV:  11    -0.478591464210E+03    0.39325E-06   -0.92155E-06  5672   0.325E-02
   1 F= -.47859146E+03 E0= -.47859146E+03  d E =-.333661E-16
  in kB      61.51365    61.50107    61.62094    -0.17808    -0.09737    -0.03861
  largest force 42.2 meV/Å
point 9
DAV:  11    -0.478590872730E+03    0.80036E-06   -0.52851E-06  5152   0.297E-02
   1 F= -.47859087E+03 E0= -.47859087E+03  d E =-.843217E-15
  in kB      61.26360    61.26490    61.49638    -0.11915     0.03719    -0.15982
  largest force 21.6 meV/Å
point 10
DAV:   9    -0.478596766858E+03    0.16326E-05   -0.10628E-05  6080   0.357E-02
   1 F= -.47859677E+03 E0= -.47859677E+03  d E =-.104852E-13
  in kB      60.43134    60.57280    60.61522    -0.04535     0.13922    -0.20389
  largest force 34.5 meV/Å
point 11
DAV:  11    -0.478588452655E+03    0.10443E-05   -0.22434E-06  4304   0.248E-02
   1 F= -.47858845E+03 E0= -.47858845E+03  d E =-.870306E-13
  in kB      61.06284    61.27208    61.28357    -0.03877     0.10573    -0.27814
  largest force 24.1 meV/Å
point 12
DAV:   9    -0.478587962013E+03    0.14708E-05   -0.63222E-06  5072   0.318E-02
   1 F= -.47858796E+03 E0= -.47858796E+03  d E =-.182881E-12
  in kB      61.53124    61.59348    61.70699    -0.11318    -0.00195    -0.18256
  largest force 27.5 meV/Å
point 13
DAV:  11    -0.478593760091E+03    0.15336E-05   -0.12793E-05  5896   0.404E-02
   1 F= -.47859376E+03 E0= -.47859376E+03  d E =-.424094E-12
  in kB      61.23811    61.17437    61.51113    -0.10619    -0.05611    -0.06381
  largest force 48.6 meV/Å
point 14
DAV:  12    -0.478593791140E+03    0.67314E-07   -0.27166E-06  4344   0.204E-02
   1 F= -.47859379E+03 E0= -.47859379E+03  d E =-.191878E-11
  in kB      61.01604    61.09319    61.21975    -0.09405     0.03357    -0.17620
  largest force 13.9 meV/Å
```

The last point's cell, positions and forces are:

```
  volume of cell :      395.30
      direct lattice vectors                 reciprocal lattice vectors
    -5.709718244  0.109221555 -0.123453736    -0.175387585 -0.027615816 -0.012980970
    -1.253147892  7.951005918  0.016413701     0.001494196  0.125918435  0.042295739
     0.184410333  2.924696315 -8.713613673     0.002487691  0.000628449 -0.114499364

 POSITION                                       TOTAL-FORCE (eV/Angst)
 -----------------------------------------------------------------------------------
     -4.40058      3.32527     -8.67413        -0.001775     -0.000127      0.001316
     -1.24205      6.46790     -0.07328         0.002107     -0.000352      0.000264
     -4.40822      3.03086     -6.71732        -0.000775     -0.002247     -0.000085
     -2.82279      8.01358     -2.18139        -0.000386     -0.001262      0.001668
     -0.52624      1.47421     -0.02188         0.002395     -0.001743     -0.002414
     -5.74892      8.22720     -1.96286        -0.000228     -0.002441      0.006017
     -1.49065      2.83902     -6.98354        -0.003147      0.003692      0.000369
     -5.78968      9.12527     -4.41243         0.001957     -0.001224     -0.002202
     -1.40841      1.96371     -4.49265         0.000985     -0.000975     -0.001802
     -5.29016      7.37605     -8.18712        -0.000870      0.003167     -0.001209
     -4.21296      5.66254     -6.59212        -0.000011      0.002017     -0.001811
     -3.01328      5.38742     -2.33242         0.002219      0.001386     -0.001705
     -1.84394      3.71825     -0.73358        -0.001705      0.001129     -0.001933
     -1.47085      8.49307     -6.41068         0.000527      0.001178     -0.002194
     -4.38724      6.70444     -0.26980         0.003901     -0.001539      0.000598
     -2.97768      4.13024     -4.76787         0.002281     -0.000725     -0.000476
     -1.52353      6.58847     -4.08621         0.002936      0.001295     -0.000855
     -1.48553      5.83184     -6.77375         0.000026      0.001720      0.000363
     -3.05412      2.42637     -2.56920         0.001335      0.000463     -0.000910
     -5.72011      2.58908     -2.49327        -0.000783      0.001698      0.000198
     -4.13872      8.63643     -6.32528        -0.000322      0.001570     -0.000514
     -5.70313      4.47343     -4.84994        -0.000677      0.001208      0.002892
     -5.71486      5.25243     -2.17364        -0.000190      0.000097     -0.000543
     -2.97230      4.57833     -8.61564        -0.002882     -0.000461      0.000029
     -4.27465      6.92595     -4.15030        -0.004975     -0.000896     -0.002103
     -4.30267      4.26487     -5.72901         0.008239     -0.003148     -0.003474
     -2.92886      6.78884     -3.21333         0.010551     -0.005264      0.007148
     -1.60715      5.37532     -8.39568         0.000984      0.003104      0.005614
     -4.44615      1.57884     -2.86893        -0.011328      0.005787     -0.005678
     -2.75778      9.49723     -6.03437        -0.007561     -0.002773      0.001307
     -5.63113      5.70452     -0.53793         0.002631     -0.005509      0.002701
     -2.76056      7.67067     -0.26967        -0.002347     -0.001534     -0.001883
     -1.49118      3.89206     -3.02292        -0.000674      0.002184      0.001823
     -5.71474      7.19015     -5.89608        -0.002435      0.000526     -0.000516
 -----------------------------------------------------------------------------------
    total drift:                               -0.010931      0.001985      0.024089
```

The levels, in eV, are:

```
on the mesh  k = 0.5000 0.3333 0.0000  highest filled 4.3879  lowest empty 5.2055
on the mesh  k = 0.0000 0.0000 0.5000  highest filled 4.2626  lowest empty 5.1083
at an edge   k = 0.5000 0.3333 0.0000  highest filled 4.3879  lowest empty 5.2056
at an edge   k = 0.0000 0.0000 0.3333  highest filled 4.2595  lowest empty 5.1117
```

The gap is 5.1083 − 4.3879 = 0.7204 eV.

Together, the points are:

| pressure (GPa) | volume (Å³/atom) | energy (meV/atom) | a, b, c (Å) | space group | gap (eV) | Cr–O (Å) | Cu–O (Å) | Li–O (Å) | Pa–O (Å) |
| --- | --- | --- | --- | --- | --- | --- | --- | --- | --- |
| 0.000 | 13.216 | 0.00 | 5.7713, 8.7642, 9.5380 | P1 | 0.709 | 1.6453 | 2.0051 | 2.0508 | 2.2793 |
| 1.447 | 12.837 | 1.65 | 5.7375, 8.6304, 9.4495 | P1 | 0.691 | 1.6433 | 1.9956 | 2.0323 | 2.2713 |
| 4.011 | 12.280 | 11.09 | 5.7136, 8.3922, 9.3262 | P1 | 0.688 | 1.6405 | 1.9800 | 2.0088 | 2.2632 |
| 7.008 | 11.626 | 32.74 | 5.7121, 8.0492, 9.1932 | P1 | 0.720 | 1.6385 | 1.9685 | 2.0108 | 2.2656 |

By 7.01 GPa the crystal's lengths have changed by -4.18% on average, and its mean bond lengths by -0.41% for Cr–O, -1.83% for Cu–O, -1.95% for Li–O and -0.60% for Pa–O. The columns of bonds follow the same pairs of atoms at every pressure, those that at rest are within 1.2 times an atom's nearest distance and under 1 Å longer than the sum of the covalent radii, or else under 1.1 times that sum, counting only a cation's distances to anions. No kind of bond shortens nearly as much as the cell, so the volume is lost largely by bending or from the spaces between the polyhedra.

The Birch–Murnaghan equation of third order is P = (3K/2)(x⁷ − x⁵)[1 + (3/4)(K′ − 4)(x² − 1)], with x = (V₀/V)^(1/3). With V₀ held at 13.216 Å³/atom, a fit to 4 points gives K = 51.7 ± 2.4 GPa and K′ = 1.30 ± 0.65, where the error bars are the standard errors of the fit. It returns the pressures 0.000 1.535 3.954 7.021 GPa, and misses none by more than 0.087. A single crystal under pressure has the same stress everywhere, so K should equal Reuss's bound from the elastic tensor, which is 47.7 GPa.

The parabola through the three points nearest to zero pressure gives the gap a slope of -15.9 ± 1.4 meV/GPa. Against the logarithm of the volume the slope, which is the gap's deformation potential, is +0.80 ± 0.02 eV. The error bar is the largest change as further points join the fit.

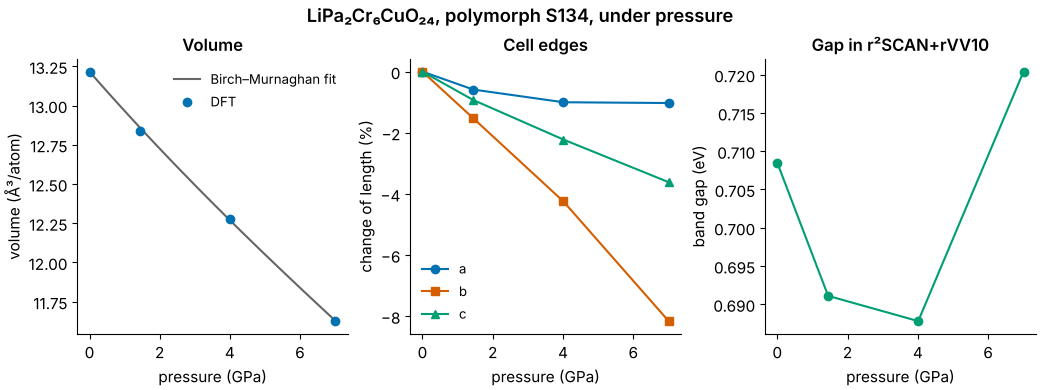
The volume of polymorph S134 against pressure (left), and the change in its cell's edges (middle) and its gap in DFT (right). That is the conventional P1 cell of these runs, whose a, b and c at rest are 5.77, 8.76 and 9.54 Å. At 7.01 GPa the volume is 12.0% smaller than at rest.

### As a strained film

The (0 0 1) planes are the lattice's most widely spaced, with the normal (0.00, 0.00, 1.00), and are the one orientation tried for a film. That plane is stretched or squeezed equally in all directions, as a substrate would hold it, with a positive misfit for a stretch, while the atoms, the thickness and the tilt of the cell's third axis relax. The cell is bulk crystal, with no surface or interface.

At a misfit of -2.0% the points were:

```
point 1
DAV:  15    -0.479201625486E+03    0.83844E-06   -0.73462E-06  4568   0.328E-02
   1 F= -.47920163E+03 E0= -.47920163E+03  d E =-.116223E-43
  in kB      92.00624    81.92045    43.82563    -1.74149    -1.54218    -0.51176
  largest force 1669.6 meV/Å
point 2
DAV:  16    -0.479567675346E+03    0.89299E-06   -0.54096E-06  4768   0.270E-02
   1 F= -.47956768E+03 E0= -.47956768E+03  d E =-.311677E-13
  in kB      10.29003     4.68520   -10.17509    -1.94800    -0.47323    -0.43810
  largest force 223.0 meV/Å
point 3
DAV:  16    -0.479588479837E+03    0.13730E-05   -0.28525E-06  4312   0.258E-02
   1 F= -.47958848E+03 E0= -.47958848E+03  d E =-.265329E-56
  in kB       9.32635     9.48320    -9.96013    -1.45493     0.61276    -0.54865
  largest force 167.4 meV/Å
point 4
DAV:  15    -0.479588653357E+03   -0.16499E-06   -0.47903E-06  4608   0.229E-02
   1 F= -.47958865E+03 E0= -.47958865E+03  d E =-.226333E-12
  in kB      14.28950    14.04838    -7.07139    -1.93528     0.15007     0.03755
  largest force 128.0 meV/Å
point 5
DAV:  15    -0.479586792487E+03    0.10867E-06   -0.28038E-06  4472   0.247E-02
   1 F= -.47958679E+03 E0= -.47958679E+03  d E =-.290444E-12
  in kB      15.41793    12.49291    -6.81159    -2.27909    -0.43729    -0.33775
  largest force 212.3 meV/Å
point 6
DAV:  15    -0.479596737988E+03    0.44293E-06   -0.42138E-06  4624   0.237E-02
   1 F= -.47959674E+03 E0= -.47959674E+03  d E =-.216676E-56
  in kB      13.48755    12.28122    -8.42132    -2.00256     0.16680    -0.25548
  largest force 54.0 meV/Å
point 7
DAV:  14    -0.479600765302E+03    0.47467E-06   -0.12551E-05  6280   0.287E-02
   1 F= -.47960077E+03 E0= -.47960077E+03  d E =-.112099E-58
  in kB      12.30110    10.73489    -8.95061    -2.08584     0.30000    -0.30893
  largest force 41.4 meV/Å
point 8
DAV:  11    -0.479601602696E+03   -0.11098E-05   -0.83886E-06  5144   0.415E-02
   1 F= -.47960160E+03 E0= -.47960160E+03  d E =-.165820E-58
  in kB      12.64259    10.91057    -7.86331    -2.34905     0.05428    -0.32237
  largest force 27.8 meV/Å
point 9
DAV:  11    -0.479601894985E+03    0.11532E-05   -0.34243E-06  4376   0.267E-02
   1 F= -.47960189E+03 E0= -.47960189E+03  d E =-.163660E-58
  in kB      12.97746    11.73441    -7.50423    -1.94224     0.16547    -0.29629
  largest force 15.6 meV/Å
```

The last point's cell, positions and forces are:

```
  volume of cell :      436.77
      direct lattice vectors                 reciprocal lattice vectors
    -5.655885169  0.001876953  0.016841717    -0.176864507 -0.022455285 -0.016814931
    -1.083295043  8.520283215  0.016119756     0.000161723  0.117309535  0.041236875
     0.457112377  3.184350234 -9.060545305    -0.000328468  0.000166967 -0.110326523

 POSITION                                       TOTAL-FORCE (eV/Angst)
 -----------------------------------------------------------------------------------
     -4.19990      3.73749     -8.77982        -0.005198      0.000374      0.006996
     -6.39478      7.17935     -0.10664        -0.004704     -0.002467      0.002747
     -4.28786      3.38996     -6.74556        -0.005987      0.003440     -0.002340
     -2.42319      8.35442     -2.29059         0.000883     -0.002146      0.001389
     -0.34319      4.58858     -9.02526         0.000655     -0.005885     -0.000056
     -5.14776      8.87933     -1.79028        -0.001864     -0.011964      0.006293
     -1.53785      2.89541     -7.39773         0.004320      0.001304     -0.005844
     -5.56428      9.51719     -4.31698        -0.006002     -0.003997     -0.012848
     -1.14770      2.30668     -4.82401         0.005367      0.003130     -0.001167
     -4.94627      8.03012     -8.30812         0.001595     -0.000530      0.000331
     -4.16018      6.03276     -6.50735        -0.003829     -0.000579      0.005436
     -2.57943      5.72867     -2.63080         0.001553      0.002045     -0.005793
     -1.77333      3.76191     -0.80979         0.000680      0.006983     -0.004593
     -1.14377      9.28620     -6.72736        -0.003592      0.001824     -0.000527
     -3.82026      6.65164     -0.37885        -0.004052      0.012126     -0.003524
     -2.65556      4.44373     -4.94889         0.004678      0.001701     -0.007801
     -1.32378      7.23223     -4.48580        -0.005454      0.002038      0.005103
     -1.16391      6.43566     -7.16651         0.003288     -0.000587      0.007192
     -2.92340      2.55236     -2.82054         0.005785     -0.001013      0.005104
     -5.58106      2.48101     -2.38263         0.001955     -0.000107      0.001251
     -3.80199      9.25156     -6.31014        -0.005379      0.000577     -0.001627
     -5.33766      4.56065     -4.58875         0.008588      0.003087      0.000451
     -5.56569      5.34664     -1.95797         0.000085      0.000410     -0.001873
     -2.89954      5.16906     -8.75056        -0.010427     -0.000167     -0.002699
     -4.02664      7.37973     -4.19322        -0.002601      0.002685      0.001111
     -4.10573      4.57391     -5.69701         0.005183     -0.002297      0.000690
     -2.59514      7.21181     -3.41701        -0.002010     -0.009125     -0.002176
     -1.42834      5.78277     -8.70109         0.012692     -0.003793     -0.008215
     -4.25671      1.54933     -2.83448         0.010148      0.010710     -0.000631
     -2.46504     10.24563     -6.29597        -0.011399     -0.001900      0.009078
     -5.30366      6.01176     -0.42223         0.007846     -0.004091      0.009801
     -2.58992      8.10366     -0.31743        -0.001870     -0.000089     -0.000267
     -1.29602      4.00685     -3.04937         0.004175      0.003626     -0.000257
     -5.42152      7.79226     -6.07273        -0.005107     -0.005325     -0.000736
 -----------------------------------------------------------------------------------
    total drift:                               -0.002628     -0.006834      0.002016
```

The levels, in eV, are:

```
on the mesh  k = 0.5000 0.3333 0.0000  highest filled 3.3793  lowest empty 4.1573
on the mesh  k = 0.0000 0.0000 0.5000  highest filled 3.2387  lowest empty 4.0611
at an edge   k = 0.5000 0.3333 0.0000  highest filled 3.3792  lowest empty 4.1573
at an edge   k = 0.0000 0.0000 0.3333  highest filled 3.2393  lowest empty 4.0668
```

The gap is 4.0611 − 3.3793 = 0.6818 eV.

At a misfit of +2.0% the points were:

```
point 1
DAV:  19    -0.479242492082E+03   -0.10744E-05   -0.84576E-07  3944   0.139E-02
   1 F= -.47924249E+03 E0= -.47924249E+03  d E =-.435508E-35
  in kB     -89.60272   -81.90117   -50.59455     1.35475     1.30896     0.06978
  largest force 1411.7 meV/Å
point 2
DAV:  17    -0.479593656533E+03    0.56070E-06   -0.35056E-06  4392   0.218E-02
   1 F= -.47959366E+03 E0= -.47959366E+03  d E =-.358524E-17
  in kB     -18.30072   -20.30116    -4.79524     1.02415    -0.64950    -0.83575
  largest force 292.7 meV/Å
point 3
DAV:  13    -0.479600699657E+03   -0.82700E-06   -0.68336E-06  4992   0.343E-02
   1 F= -.47960070E+03 E0= -.47960070E+03  d E =-.940243E-16
  in kB     -25.13475   -24.57860    -6.54982     1.84265    -0.12080     0.21223
  largest force 163.7 meV/Å
point 4
DAV:  11    -0.479602534456E+03    0.30841E-06   -0.55324E-06  4544   0.310E-02
   1 F= -.47960253E+03 E0= -.47960253E+03  d E =-.559740E-17
  in kB     -25.37625   -25.27679    -8.11366     1.92899     0.06748    -0.03270
  largest force 33.2 meV/Å
point 5
DAV:   9    -0.479602801270E+03    0.64298E-06   -0.13546E-05  6280   0.412E-02
   1 F= -.47960280E+03 E0= -.47960280E+03  d E =-.200113E-15
  in kB     -24.37442   -24.66699    -7.90308     2.01033     0.05379    -0.19303
  largest force 11.9 meV/Å
point 6
DAV:  11    -0.479602716206E+03    0.13190E-05   -0.10355E-05  5568   0.365E-02
   1 F= -.47960272E+03 E0= -.47960272E+03  d E =-.274435E-14
  in kB     -23.75655   -24.34286    -7.68935     2.21605    -0.03256    -0.17207
  largest force 20.9 meV/Å
point 7
DAV:  11    -0.479602819267E+03   -0.14846E-06   -0.58348E-06  5024   0.271E-02
   1 F= -.47960282E+03 E0= -.47960282E+03  d E =-.118118E-12
  in kB     -24.33821   -24.55142    -7.66105     2.07086     0.04173    -0.16077
  largest force 10.3 meV/Å
point 8
DAV:   9    -0.479602943606E+03   -0.42265E-06   -0.98839E-06  5888   0.374E-02
   1 F= -.47960294E+03 E0= -.47960294E+03  d E =-.721066E-12
  in kB     -23.78240   -24.12227    -6.86854     2.23606     0.03186    -0.23682
  largest force 17.9 meV/Å
point 9
DAV:  11    -0.479602597161E+03    0.86501E-06   -0.90096E-06  5368   0.273E-02
   1 F= -.47960260E+03 E0= -.47960260E+03  d E =-.348819E-11
  in kB     -24.09947   -24.75129    -7.55313     2.36900     0.07978    -0.18560
  largest force 18.0 meV/Å
```

The last point's cell, positions and forces are:

```
  volume of cell :      462.82
      direct lattice vectors                 reciprocal lattice vectors
    -5.886788566  0.001981692 -0.017325948    -0.169831301 -0.021644464 -0.016272080
    -1.127575840  8.868085804 -0.027488023    -0.000087492  0.112884946  0.042638243
     0.423014844  3.352093417 -8.873814891     0.000331863 -0.000307418 -0.112791412

 POSITION                                       TOTAL-FORCE (eV/Angst)
 -----------------------------------------------------------------------------------
     -4.44797      4.02957     -8.68788        -0.006712      0.000442      0.000001
     -6.69450      7.46434     -0.24357        -0.003514      0.003020      0.000020
     -4.52576      3.64809     -6.72293         0.005193      0.002238      0.005907
     -2.51349      8.63112     -2.23941         0.002344     -0.005018     -0.003896
     -0.45340      4.77348     -8.79928        -0.002861      0.009842     -0.000950
     -5.38216      9.43785     -1.76922         0.000231     -0.005955      0.007611
     -1.61462      2.87167     -7.27512         0.005438      0.000522     -0.007647
     -5.73373      9.94629     -4.31799        -0.000031     -0.010640     -0.004600
     -1.28929      2.38255     -4.69718         0.002935      0.003518      0.003736
     -5.23259      8.51120     -8.17047        -0.001420     -0.002666      0.003789
     -4.48816      6.29046     -6.32855         0.004422      0.000701      0.000107
     -2.55332      5.99044     -2.68617         0.001139     -0.002765     -0.001177
     -1.79023      3.80511     -0.84076        -0.000849      0.004328     -0.008421
     -1.21488      9.65642     -6.56044        -0.001193      0.001280     -0.000175
     -4.11806      6.98506     -0.54172        -0.007615     -0.006055     -0.001499
     -2.93277      4.61255     -4.87166         0.004199      0.000215      0.001065
     -1.33368      7.64416     -4.44171        -0.001828     -0.000773      0.003300
     -1.15572      6.75304     -7.03020        -0.002209      0.008400      0.002123
     -3.14675      2.76167     -2.79313        -0.003694     -0.008254     -0.000332
     -5.81947      2.62520     -2.43199         0.004258     -0.005480      0.000578
     -3.89746      9.56545     -6.22315         0.002163      0.002679      0.001221
     -5.65360      4.65657     -4.53513         0.003776      0.001320     -0.000672
     -5.86822      5.53447     -1.98706        -0.001407     -0.004519     -0.002771
     -2.97178      5.42692     -8.47775        -0.001998      0.003007     -0.000176
     -4.07542      7.70259     -4.15882        -0.002700     -0.002688      0.001148
     -4.38328      4.78104     -5.61144         0.002121      0.010597     -0.004480
     -2.63785      7.51474     -3.40178        -0.007924     -0.005147      0.005481
     -1.48804      6.01219     -8.49795         0.008055     -0.015392     -0.004642
     -4.45324      1.72552     -2.81328         0.005600      0.011050     -0.002552
     -2.58012     10.58377     -6.19447        -0.003813     -0.000599     -0.001666
     -5.58564      6.30634     -0.52207         0.007245      0.007876      0.004799
     -2.71127      8.35705     -0.32599         0.002499     -0.000352      0.000273
     -1.40430      4.13198     -3.01903        -0.004015      0.005869     -0.001353
     -5.63023      8.18378     -5.99803        -0.007834     -0.000596      0.005851
 -----------------------------------------------------------------------------------
    total drift:                               -0.018540      0.001212     -0.009104
```

The levels, in eV, are:

```
on the mesh  k = 0.5000 0.3333 0.0000  highest filled 2.7789  lowest empty 3.6091
on the mesh  k = 0.0000 0.0000 0.5000  highest filled 2.7120  lowest empty 3.5267
at an edge   k = 0.5000 0.3333 0.0000  highest filled 2.7789  lowest empty 3.6092
at an edge   k = 0.0000 0.0000 0.3333  highest filled 2.7156  lowest empty 3.5312
```

The gap is 3.5267 − 2.7789 = 0.7478 eV.

The stress that the unstrained cell keeps does work on any strain, which would favour one sign. So the strain energy is the energy less V₀ σ₀:ε, where ε is the whole strain of the relaxed cell. Together, the points are:

| misfit (%) | energy (meV/atom) | strain energy (meV/atom) | from the elastic tensor (meV/atom) | mean tension in the plane (GPa) | strain along the normal (%) | space group | gap (eV) |
| --- | --- | --- | --- | --- | --- | --- | --- |
| -2.0 | 3.09 | 3.20 | 3.11 | -2.056 | 1.21 | P1 | 0.682 |
| 0.0 | 0.00 | 0.00 | 0.00 | 0.000 | 0.00 | P1 | 0.709 |
| 2.0 | 3.07 | 2.95 | 3.11 | 1.666 | -1.00 | P1 | 0.748 |

The elastic tensor gives this plane a biaxial modulus M of 94.2 GPa, an energy of M e² per volume, and a strain along the normal of -0.56 e. The strain energies depart from that as the response stops being linear.

A strain can split a band edge or change which band it is, so the gap's slope is given for each side, from the unstrained point and the nearest other. For each 1% by which the misfit rises it is +13 meV when squeezed and +20 meV when stretched.

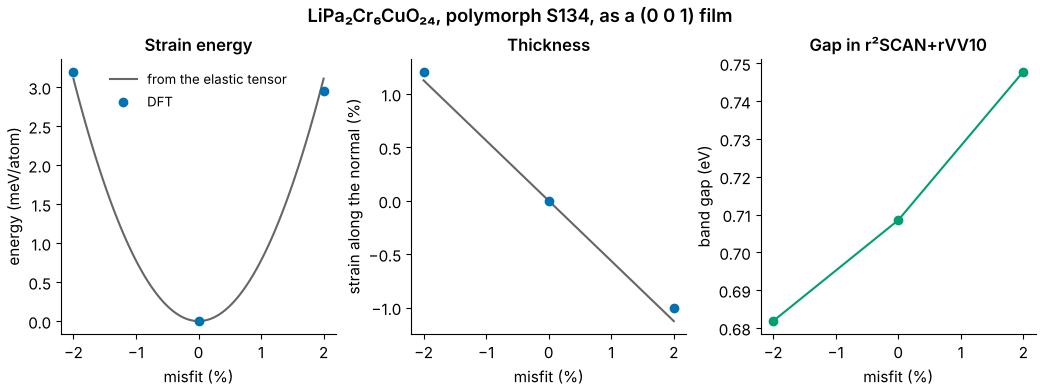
The strain energy of polymorph S134 when its (0 0 1) plane is stretched or squeezed equally in all directions (left), and its strain along the normal (middle) and its gap in DFT (right). The grey lines are what the elastic tensor predicts.

### How far to trust it

The error bars are those of the fits, and leave out the functional's error and the effect of temperature. These runs follow this polymorph alone, in its own cell and symmetry, so they would miss most transitions. These gaps are those of r²SCAN+rVV10, which are usually too small, so their changes mean more than their sizes.
